# Growing a film: the amorphous limit and substrates: ErCrInO5, polymorph F1

The nominal charges in ErCrInO5 are Er +3, Cr +6, In +1 and O -2.

Five copies of S1, of 96 atoms each, were melted in the learned potential at 3200 K, which is superheated and no melting point, and held there for 8 ps. Each liquid was relaxed as it stood, and also cooled from 2400 to 640 K at 55 K/ps and then relaxed.

To melt it, the crystal was expanded and heated in steps. The slowest element's mean square displacement in each step, as the median of the five, and then in each held liquid over its second half:
```
1200 K  0.35 Å²
1600 K  0.36 Å²
2000 K  0.74 Å²
2500 K  2.40 Å²
3200 K  8.03 Å²
in the liquids: 9.0 13.6 9.4 9.3 4.5 Å²
```

Energies in meV/atom at 0 K. Strongest Bragg peak (S1 has 0.96; above 0.5 not counted as a glass). Share of the nominal anions bonded to another one.
```
melt  quench   E - E(S1)  V/V(S1)  Bragg peak  paired anions
   1  at once     +191.1     1.09        0.32           0.00
   2  at once     +197.2     1.04        0.23           0.00
   3  at once     +219.8     1.11        0.18           0.00
   4  at once     +170.7     1.05        0.20           0.00
   5  at once     +225.6     1.10        0.15           0.00
   1  cooled      +138.0     1.09        0.16           0.00
   2  cooled      +128.9     1.02        0.16           0.00
   3  cooled      +164.2     1.13        0.14           0.00
   4  cooled       +97.7     1.03        0.40           0.00
   5  cooled      +138.6     1.02        0.20           0.00
at once: 5 glasses, lowest +170.7, mean +200.9, standard deviation 22.3
cooled: 5 glasses, lowest +97.7, mean +133.5, standard deviation 23.9
```

The samples are small and were cooled in picoseconds, so a real amorphous film would lie lower, and the limit is an upper bound. The standard deviation is between melts, and leaves out the error of the potential. Only lattices were compared, with nothing calculated of the interface or of reactions at it. Matches in large cells often arise by chance.

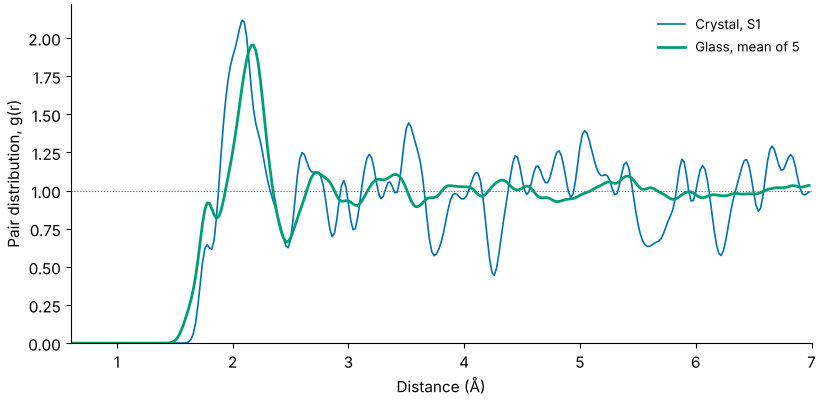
The pair distribution of all atoms in S1 and in the cooled glasses, broadened by 0.05 Å.

Each close polymorph's matches follow. Planes are indexed in the conventional cell on the first line, and a positive strain stretches the film.

```
F1: Pmc2_1, a b c 5.892 7.624 8.440, angles 90.0 90.0 90.0, from DFT, at this ordering's positions with shared sites taken as one
substrate  face        film plane  cells, film:substrate  area (Å²)  film's strains (%)
InP        (1 1 0)     (0 1 0)                       1:2       49.0  -0.10 -1.36
MgO        (1 1 0)     (0 1 0)                       1:4       49.6  +0.48 -0.79
Pt         (1 1 1)     (1 1 0)                      1:12       80.2  -0.13 -1.26
Au         (1 1 1)     (0 0 1)                      2:12       87.5  -1.13 -1.52
GaP        (0 0 1)     (0 0 1)                       2:6       88.8  +0.89 -2.10
Si         (0 0 1)     (0 0 1)                       2:6       88.6  +0.81 -2.18
substrates that match: 11 of 29, the first 6 shown
```

Those substrates' conventional cells, in Å, as relaxed in r²SCAN+rVV10:
```
InP      F-43m     5.887 5.887 5.887
MgO      Fm-3m     4.187 4.187 4.187
Pt       Fm-3m     3.929 3.929 3.929
Au       Fm-3m     4.103 4.103 4.103
GaP      F-43m     5.439 5.439 5.439
Si       Fd-3m     5.434 5.434 5.434
KTaO3    Pm-3m     3.982 3.982 3.982
SrTiO3   Pm-3m     3.897 3.897 3.897
CaF2     Fm-3m     5.413 5.413 5.413
```
